# Isotope shifts of the vibrations: In2Ni3Si3, polymorph S5

The nominal charges in In2Ni3Si3 are In +3, Ni +2 and Si -4.

The modes are from r²SCAN+rVV10, in our DFT code. The log of the vibrations tells of the occupations.

Changing an isotope changes the masses and leaves the force constants alone, so the shifts show which atoms each line belongs to. The dynamical matrix was built again from the force constants that were calculated for the vibrations at Γ, with each of the elements below in turn given another mass, and modes were paired by the overlap of their eigenvectors. A star marks a pair whose squared overlap is under 0.7, where the new mass mixes neighbouring modes and the shift means little. The masses are physical constants.

| Element | Usual mass (amu) | Substituted mass (amu) |
| --- | --- | --- |
| Si | 28.085 | 29.974 |
| Ni | 58.693 | 61.928 |

| cm⁻¹ | Symmetry | Si's share (%), and shift with ³⁰Si (cm⁻¹) | Ni's share (%), and shift with ⁶²Ni (cm⁻¹) |
| --- | --- | --- | --- |
| 41.2 | Ag | 7, -0.09 | 15, -0.17 |
| 47.3 | Ag | 3, -0.05 | 6, -0.08 |
| 49.9 | Au | 13, -0.22 | 33, -0.43 |
| 51.0 | Au | 11, -0.19 | 27, -0.37 |
| 73.2 | Ag | 13, -0.32 | 49, -0.98 |
| 78.9 | Ag | 17, -0.44 | 42, -0.90 |
| 83.8 | Au | 10, -0.29 | 54, -1.24 |
| 93.3 | Ag | 8, -0.26 | 28, -0.68 |
| 99.2 | Ag | 6, -0.21 | 56, -1.51 |
| 100.0 | Au | 16, -0.53 | 63, -1.70 |
| 106.4 | Au | 5, -0.18 | 45, -1.26 |
| 113.6 | Ag | 4, -0.17 | 16, -0.46 |
| 114.2 | Au | 9, -0.34 | 25, -0.78 |
| 119.5 | Au | 7, -0.27 | 89, -2.78 |
| 120.0 | Au | 15, -0.59 | 56, -1.88 |
| 134.6 | Ag | 9, -0.43 | 33, -1.21 |
| 135.8 | Au | 7, -0.31 | 49, -1.75 |
| 142.3 | Au | 7, -0.35 | 21, -0.72 |
| 149.9 | Ag | 3, -0.16 | 16, -0.58 |
| 154.2 | Au | 19, -0.97 | 67, -2.75 |
| 187.4 | Ag | 28, -1.95 | 49, -2.55 |
| 197.1 | Ag | 24, -1.60 | 75, -4.00 |
| 199.9 | Au | 23, -1.60 | 76, -4.07 |
| 215.2 | Au | 17, -1.33 | 83, -4.81 |
| 215.7 | Ag | 63, -4.22 | 37, -2.04 |
| 231.8 | Au | 54, -3.95 | 45, -2.73 |
| 238.4 | Ag | 20, -1.69 | 79, -4.98 |
| 249.5 | Ag | 86, -6.64 | 9, -0.52 |
| 251.9 | Au | 58, -4.81 | 40, -2.80 |
| 260.0 | Au | 59, -5.10 | 40, -2.82 |
| 277.2 | Ag | 72, -6.34 | 28, -2.03 |
| 278.6 | Au | 72, -6.36 | 28, -2.05 |
| 287.2 | Au | 58, -5.15 | 41, -2.96 |
| 288.3 | Ag | 95, -8.78 | 5, -0.35 |
| 331.0 | Au | 69, -7.13 | 31, -2.58 |
| 331.9 | Ag | 97, -10.35 | 2, -0.21 |
| 349.6 | Au | 79, -8.79 | 21, -1.85 |
| 349.9 | Ag | 82, -9.13 | 18, -1.65 |
| 363.0 | Au | 74, -8.64 | 26, -2.58 |
| 364.2 | Ag | 79, -9.11 | 21, -1.99 |
| 368.0 | Au | 78, -9.29 | 22, -2.30 |
| 369.5 | Ag | 88, -10.36 | 12, -1.08 |
| 380.7 | Ag | 95, -11.46 | 5, -0.52 |
| 386.6 | Au | 12, -1.14 | 88, -8.57 |
| 388.1 | Au | 75, -9.31 | 25, -2.50 |

For a small change of mass, or a mode that the element dominates, and unless the mode mixes with a near one of its own symmetry, a shift is close to ω[√(1 − s(1 − m/m′)) − 1], where m and m′ are the two masses and s is the element's share of the kinetic energy. That is exact for a diatomic molecule, and for any mode to first order in the change of mass. For the mode at 381 cm⁻¹ (Ag) with ³⁰Si that is 380.7 × [√(1 − 0.945 × 0.0630) − 1] = -11.51 cm⁻¹, against -11.46 from the whole matrix. The shifts are harmonic, and leave out the change of volume and the disorder of a mixture of isotopes.

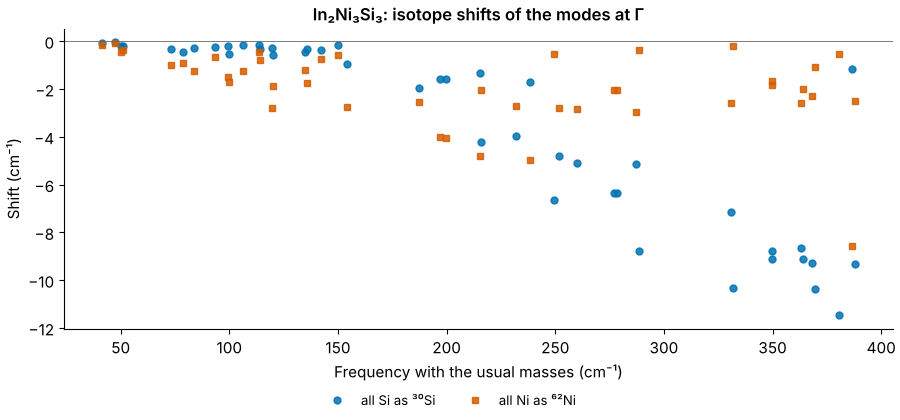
How far each real mode at Γ of polymorph S5 of In2Ni3Si3 moves when all atoms of one element are given another isotope's mass.
